# The search for the structures of Ti2Sn3S7O28

The nominal charges in Ti2Sn3S7O28 are Ti +4, Sn +2, S +6 and O -2. A search relaxed 39134 starts, in cells of up to 40 atoms, and found 5178 distinct states, numbered from the lowest. These energies come from a learned interatomic potential, not from DFT, and are for static structures at zero pressure. They are in meV per atom above the lowest state. A structure is given by its space group, its conventional cell in Å and degrees, and one atom of each site, with its Wyckoff position and fractional coordinates. Wave vectors and meshes refer to the primitive cell that was calculated, which isn't always the one printed. An atom's neighbours are those within 1.2 times the distance of its nearest, with each distance scaled by the two atoms' covalent radii, and any within the sum of those radii.

## The course of the search

Of the states, 13 lie within 5 meV/atom of the lowest, 19 within 10, 179 within 25, 762 within 50 and 2685 within 100. After the first search, 3 more lineages each began from starts of their own, and then all were merged. Before the merger the first search ended at +0.9 meV/atom, and the others at +14.2, +12.1 and +34.7. No start reached the lowest state directly: it came from changing or reordering another, so a lower state may well exist. Within 50 meV/atom of it, starts reached 758 states, 432 of them only once and 61 twice. By the Chao1 estimate about 1502 more in that range were missed.

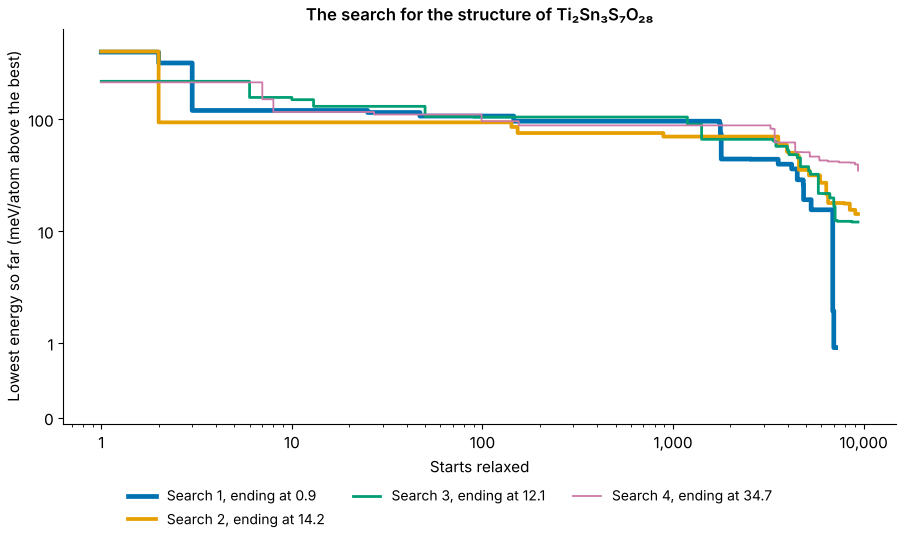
The lowest energy against the number of starts in 4 independent searches, which ended at 0.9, 14.2, 12.1 and 34.7 meV/atom above the lowest state. They were then merged, and 3,960 more starts, not shown, lowered it by 0.9 meV/atom. The energy axis is linear up to 1 meV/atom and logarithmic above.

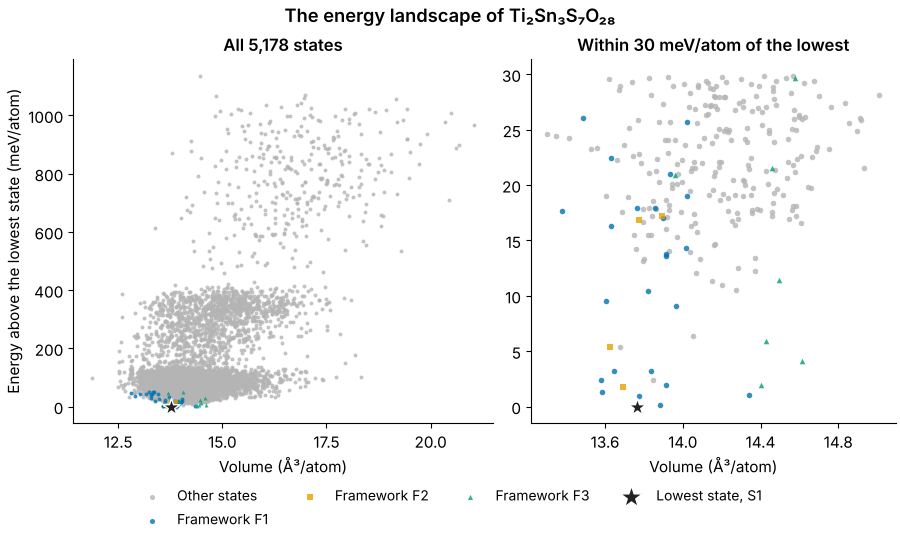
The energy and volume of the 5,178 states that the search relaxed fully, of which 263 lie within 30 meV/atom of the lowest. The lowest, S1, has space group P1 and 13.77 Å³/atom. Only the lower starts were followed to the end, so high states are under-counted. A framework's colour marks any state that loosely matches its geometry, in a cell of any size.

## The low-lying structures

S1, with 40 atoms in the cell that was calculated:
P1; a 4.935, b 9.519, c 12.228, α 104.0, β 96.1, γ 94.8
Ti 0.511 0.471 0.738
Ti 0.123 0.630 0.409
Sn 0.361 0.548 0.145
Sn 0.134 0.195 0.486
Sn 0.749 0.012 0.887
S 0.621 0.824 0.361
S 0.309 0.283 0.923
S 0.053 0.678 0.694
S 0.703 0.148 0.660
S 0.842 0.650 0.008
S 0.588 0.410 0.358
S 0.174 0.030 0.161
O 0.579 0.238 0.946
O 0.150 0.680 0.585
O 0.720 0.970 0.369
O 0.371 0.810 0.417
O 0.986 0.819 0.752
O 0.108 0.157 0.870
O 0.700 0.546 0.065
O 0.502 0.263 0.359
O 0.512 0.128 0.556
O 0.605 0.045 0.723
O 0.877 0.451 0.410
O 0.766 0.794 0.042
O 0.283 0.637 0.766
O 0.822 0.747 0.417
O 0.311 0.389 0.854
O 0.811 0.566 0.670
O 0.212 0.355 0.035
O 0.560 0.744 0.239
O 0.565 0.427 0.240
O 0.976 0.119 0.629
O 0.145 0.653 0.046
O 0.427 0.515 0.428
O 0.794 0.584 0.887
O 0.724 0.299 0.731
O 0.308 0.387 0.618
O 0.105 0.575 0.262
O 0.960 0.124 0.173
O 0.291 0.006 0.057
Ti has 6 O at 1.67–2.16 Å; Sn has 3 or 6 O at 2.00–2.35 Å; S has 2 or 4 O at 1.42–1.51 Å.
Volume 13.77 Å³/atom. Energy 0.0 meV/atom.
By those neighbours, no two Ti share an anion; no two Sn share an anion; no two S share an anion. All the bonds between cations and anions together form isolated groups and sheets.

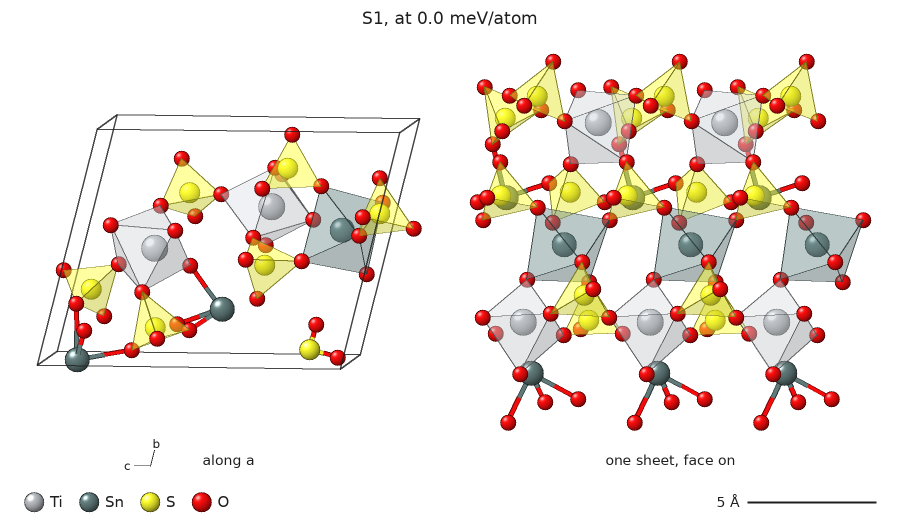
S1, at 0.0 meV/atom, seen along a (left) and as one sheet, face on (right), with its conventional cell outlined. Polyhedra are drawn round Ti, Sn and S where four to nine neighbours enclose it.

S2, with 40 atoms in the cell that was calculated:
P1; a 4.942, b 9.620, c 12.231, α 104.7, β 96.6, γ 94.4
Ti 0.513 0.479 0.742
Ti 0.124 0.637 0.416
Sn 0.355 0.560 0.151
Sn 0.129 0.204 0.486
Sn 0.766 0.024 0.889
S 0.620 0.830 0.372
S 0.311 0.296 0.927
S 0.054 0.685 0.702
S 0.701 0.157 0.662
S 0.831 0.658 0.013
S 0.589 0.420 0.362
S 0.357 0.007 0.162
O 0.580 0.252 0.952
O 0.150 0.686 0.592
O 0.717 0.976 0.384
O 0.372 0.814 0.428
O 0.989 0.826 0.761
O 0.111 0.171 0.872
O 0.692 0.558 0.071
O 0.504 0.273 0.360
O 0.502 0.136 0.559
O 0.613 0.055 0.726
O 0.878 0.459 0.414
O 0.737 0.798 0.037
O 0.284 0.644 0.774
O 0.823 0.753 0.427
O 0.313 0.400 0.857
O 0.811 0.575 0.676
O 0.207 0.369 0.037
O 0.559 0.753 0.249
O 0.563 0.438 0.245
O 0.972 0.129 0.629
O 0.133 0.672 0.060
O 0.429 0.523 0.434
O 0.803 0.584 0.893
O 0.723 0.307 0.735
O 0.308 0.396 0.621
O 0.104 0.583 0.269
O 0.152 0.996 0.235
O 0.267 0.037 0.055
Ti has 6 O at 1.67–2.17 Å; Sn has 3 to 6 O at 1.99–2.55 Å; S has 2 or 4 O at 1.41–1.52 Å.
Volume 13.88 Å³/atom. Energy +0.2 meV/atom.
By those neighbours, no two Ti share an anion; no two Sn share an anion; no two S share an anion. All the bonds between cations and anions together form isolated groups and a three-dimensional network.

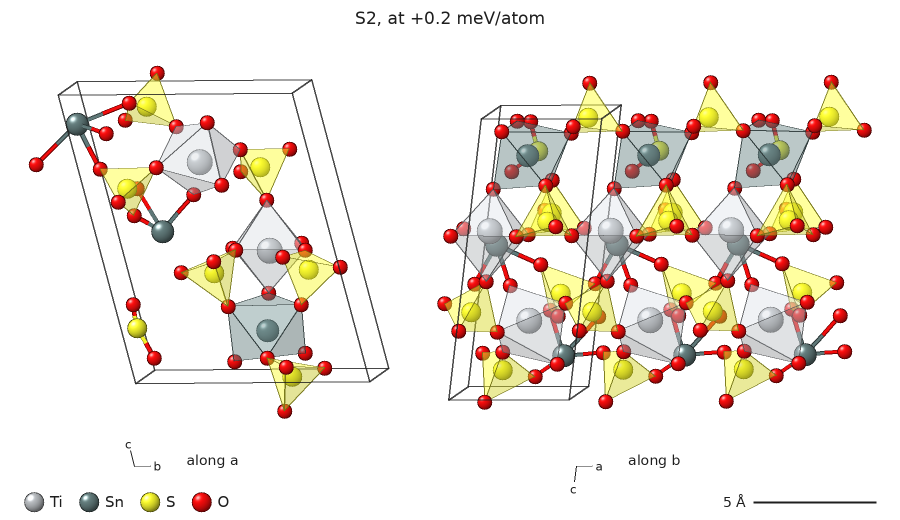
S2, at +0.2 meV/atom, seen along a (left) and along b (right), with its conventional cell outlined. Polyhedra are drawn round Ti, Sn and S where four to nine neighbours enclose it.

S3, with 40 atoms in the cell that was calculated:
P1; a 4.932, b 9.588, c 12.131, α 103.4, β 95.6, γ 95.6
Ti 0.514 0.471 0.740
Ti 0.336 0.555 0.146
Sn 0.145 0.194 0.489
Sn 0.727 0.026 0.900
Sn 0.119 0.633 0.417
S 0.617 0.825 0.358
S 0.309 0.288 0.931
S 0.057 0.679 0.697
S 0.712 0.154 0.664
S 0.839 0.653 0.006
S 0.581 0.410 0.352
S 0.160 0.032 0.163
O 0.582 0.245 0.953
O 0.175 0.688 0.588
O 0.723 0.969 0.363
O 0.357 0.819 0.414
O 0.992 0.817 0.753
O 0.111 0.159 0.882
O 0.674 0.560 0.063
O 0.492 0.262 0.347
O 0.531 0.134 0.556
O 0.602 0.055 0.728
O 0.873 0.445 0.408
O 0.796 0.801 0.039
O 0.283 0.634 0.767
O 0.803 0.752 0.426
O 0.311 0.385 0.853
O 0.816 0.566 0.665
O 0.220 0.364 0.040
O 0.563 0.737 0.240
O 0.568 0.444 0.241
O 0.987 0.123 0.636
O 0.139 0.642 0.042
O 0.428 0.509 0.431
O 0.789 0.591 0.883
O 0.735 0.305 0.732
O 0.312 0.387 0.619
O 0.110 0.572 0.247
O 0.948 0.120 0.146
O 0.338 0.003 0.076
Ti has 6 O at 1.68–2.12 Å; Sn has 3 or 6 O at 2.00–2.26 Å; S has 2 or 4 O at 1.42–1.52 Å.
Volume 13.77 Å³/atom. Energy +0.9 meV/atom.
By those neighbours, no two Ti share an anion; no two Sn share an anion; no two S share an anion. All the bonds between cations and anions together form isolated groups and sheets.

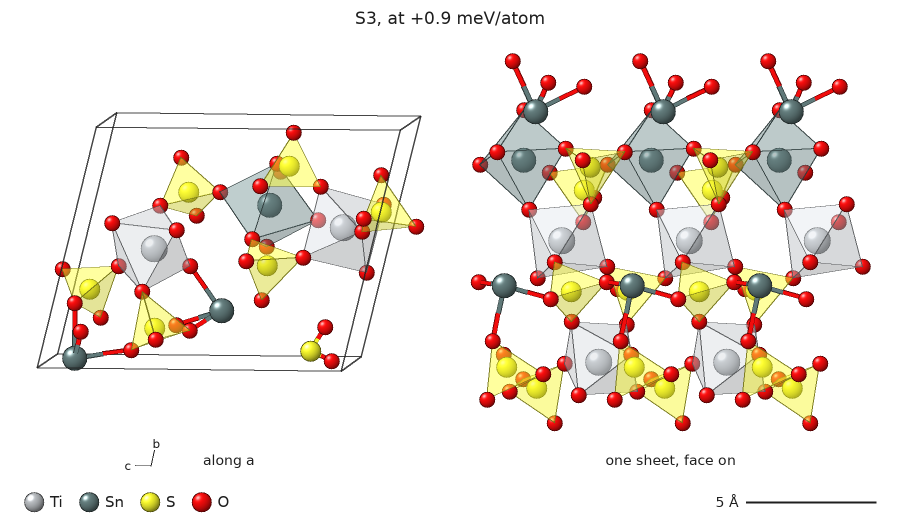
S3, at +0.9 meV/atom, seen along a (left) and as one sheet, face on (right), with its conventional cell outlined. Polyhedra are drawn round Ti, Sn and S where four to nine neighbours enclose it.

S4, with 40 atoms in the cell that was calculated:
P1; a 4.944, b 9.877, c 12.370, α 74.5, β 80.5, γ 89.2
Ti 0.106 0.532 0.731
Ti 0.912 0.385 0.404
Sn 0.699 0.437 0.142
Sn 0.005 0.821 0.478
Sn 0.348 0.957 0.890
S 0.444 0.190 0.372
S 0.803 0.701 0.920
S 0.647 0.338 0.687
S 0.382 0.834 0.662
S 0.254 0.342 0.002
S 0.426 0.598 0.336
S 0.717 0.997 0.160
O 0.519 0.742 0.945
O 0.822 0.344 0.577
O 0.369 0.046 0.391
O 0.691 0.208 0.421
O 0.524 0.202 0.742
O 0.986 0.825 0.878
O 0.395 0.442 0.051
O 0.490 0.741 0.327
O 0.580 0.832 0.560
O 0.485 0.928 0.721
O 0.135 0.561 0.389
O 0.385 0.211 0.015
O 0.434 0.446 0.663
O 0.226 0.268 0.425
O 0.826 0.614 0.841
O 0.827 0.378 0.760
O 0.882 0.615 0.031
O 0.496 0.259 0.247
O 0.466 0.569 0.222
O 0.122 0.886 0.625
O 0.964 0.316 0.069
O 0.590 0.501 0.412
O 0.236 0.418 0.886
O 0.345 0.691 0.739
O 0.017 0.623 0.608
O 0.942 0.423 0.258
O 0.941 0.993 0.221
O 0.774 0.954 0.056
Ti has 6 O at 1.68–2.14 Å; Sn has 3 or 6 O at 1.99–2.27 Å; S has 2 or 4 O at 1.42–1.52 Å.
Volume 14.34 Å³/atom. Energy +1.1 meV/atom.
By those neighbours, no two Ti share an anion; no two Sn share an anion; no two S share an anion. All the bonds between cations and anions together form isolated groups and sheets.

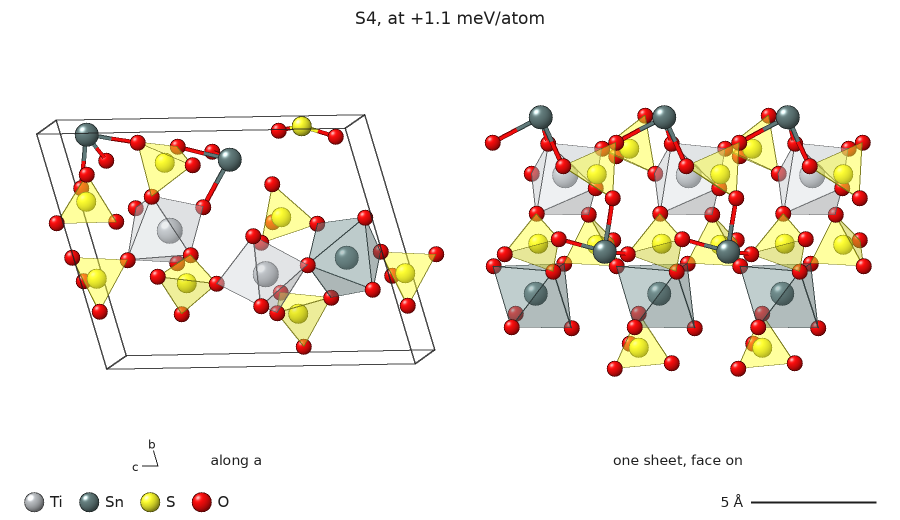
S4, at +1.1 meV/atom, seen along a (left) and as one sheet, face on (right), with its conventional cell outlined. Polyhedra are drawn round Ti, Sn and S where four to nine neighbours enclose it.

S5, with 40 atoms in the cell that was calculated:
P1; a 4.919, b 9.429, c 12.275, α 104.4, β 95.2, γ 96.7
Ti 0.519 0.468 0.737
Ti 0.116 0.648 0.409
Sn 0.359 0.545 0.144
Sn 0.147 0.182 0.483
Sn 0.741 0.002 0.885
S 0.651 0.835 0.359
S 0.304 0.280 0.920
S 0.070 0.682 0.695
S 0.700 0.139 0.659
S 0.851 0.648 0.009
S 0.540 0.418 0.362
S 0.190 0.032 0.157
O 0.570 0.235 0.943
O 0.158 0.694 0.586
O 0.620 0.979 0.350
O 0.460 0.780 0.432
O 0.005 0.820 0.760
O 0.097 0.153 0.864
O 0.700 0.540 0.063
O 0.585 0.278 0.379
O 0.504 0.113 0.557
O 0.603 0.034 0.723
O 0.769 0.537 0.419
O 0.774 0.792 0.044
O 0.305 0.639 0.761
O 0.933 0.829 0.411
O 0.315 0.389 0.853
O 0.828 0.563 0.669
O 0.200 0.351 0.031
O 0.610 0.728 0.245
O 0.510 0.409 0.238
O 0.972 0.112 0.625
O 0.154 0.654 0.049
O 0.292 0.466 0.412
O 0.808 0.583 0.887
O 0.724 0.293 0.729
O 0.314 0.378 0.617
O 0.104 0.593 0.263
O 0.990 0.130 0.182
O 0.281 0.009 0.047
Ti has 6 O at 1.67–2.19 Å; Sn has 3 to 6 O at 2.00–2.56 Å; S has 2 or 4 O at 1.42–1.52 Å.
Volume 13.59 Å³/atom. Energy +1.3 meV/atom.
By those neighbours, no two Ti share an anion; no two Sn share an anion; no two S share an anion. All the bonds between cations and anions together form isolated groups and a three-dimensional network.

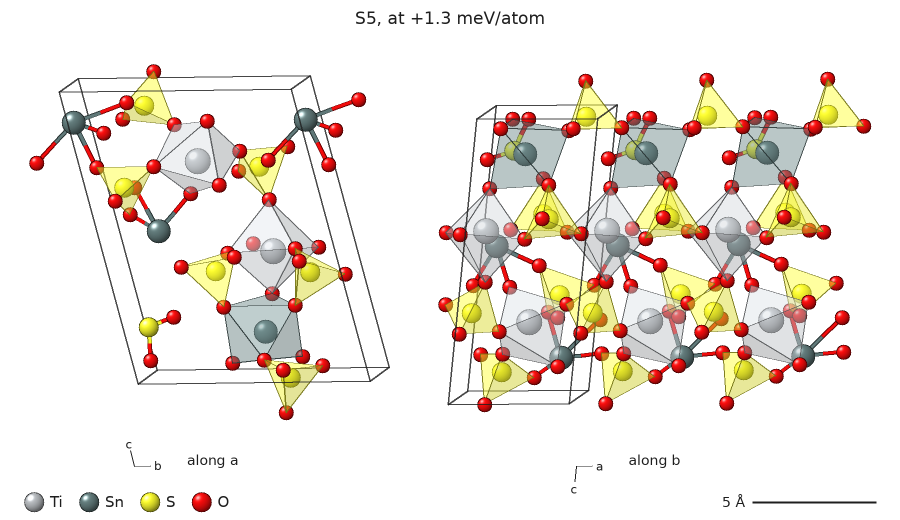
S5, at +1.3 meV/atom, seen along a (left) and along b (right), with its conventional cell outlined. Polyhedra are drawn round Ti, Sn and S where four to nine neighbours enclose it.

S6, with 40 atoms in the cell that was calculated:
P1; a 4.935, b 9.379, c 11.961, α 94.0, β 96.9, γ 92.2
Ti 0.078 0.440 0.724
Ti 0.642 0.632 0.378
Sn 0.894 0.573 0.122
Sn 0.795 0.171 0.494
Sn 0.789 0.950 0.846
S 0.117 0.832 0.317
S 0.909 0.296 0.952
S 0.587 0.647 0.658
S 0.317 0.124 0.704
S 0.363 0.657 0.959
S 0.136 0.419 0.356
S 0.462 0.092 0.152
O 0.184 0.279 0.997
O 0.681 0.668 0.548
O 0.199 0.979 0.322
O 0.869 0.810 0.374
O 0.493 0.778 0.706
O 0.738 0.163 0.936
O 0.238 0.582 0.048
O 0.068 0.274 0.379
O 0.175 0.101 0.587
O 0.185 0.038 0.781
O 0.423 0.454 0.401
O 0.254 0.794 0.941
O 0.828 0.603 0.733
O 0.328 0.747 0.379
O 0.883 0.365 0.844
O 0.366 0.533 0.641
O 0.761 0.391 0.032
O 0.067 0.767 0.199
O 0.101 0.438 0.234
O 0.601 0.081 0.701
O 0.663 0.680 0.006
O 0.966 0.520 0.414
O 0.342 0.558 0.860
O 0.326 0.277 0.743
O 0.894 0.355 0.608
O 0.633 0.590 0.235
O 0.547 0.212 0.231
O 0.652 0.980 0.144
Ti has 6 O at 1.69–2.17 Å; Sn has 3 to 6 O at 1.98–2.53 Å; S has 2 or 4 O at 1.42–1.52 Å.
Volume 13.69 Å³/atom. Energy +1.7 meV/atom.
By those neighbours, no two Ti share an anion; no two Sn share an anion; no two S share an anion. All the bonds between cations and anions together form isolated groups and a three-dimensional network.

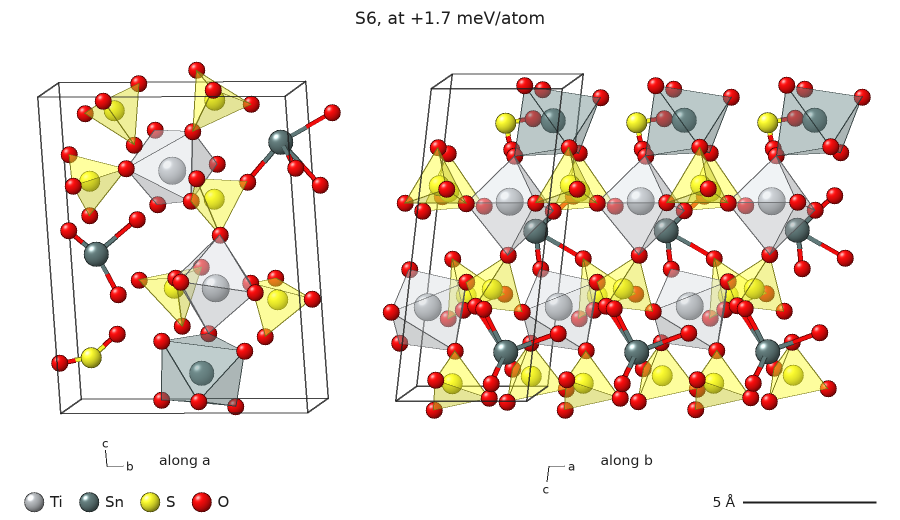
S6, at +1.7 meV/atom, seen along a (left) and along b (right), with its conventional cell outlined. Polyhedra are drawn round Ti, Sn and S where four to nine neighbours enclose it.

S7, with 40 atoms in the cell that was calculated:
P1; a 4.930, b 9.707, c 12.179, α 104.8, β 96.3, γ 94.7
Ti 0.515 0.477 0.743
Ti 0.329 0.565 0.151
Sn 0.137 0.201 0.486
Sn 0.756 0.042 0.899
Sn 0.118 0.635 0.423
S 0.611 0.827 0.373
S 0.313 0.302 0.930
S 0.056 0.683 0.703
S 0.711 0.161 0.663
S 0.825 0.662 0.011
S 0.581 0.415 0.352
S 0.351 0.996 0.161
O 0.586 0.260 0.955
O 0.173 0.688 0.595
O 0.719 0.970 0.384
O 0.352 0.820 0.427
O 0.988 0.822 0.759
O 0.117 0.174 0.877
O 0.663 0.573 0.068
O 0.498 0.267 0.342
O 0.516 0.139 0.559
O 0.616 0.063 0.728
O 0.874 0.449 0.409
O 0.764 0.807 0.034
O 0.282 0.641 0.775
O 0.796 0.750 0.436
O 0.313 0.398 0.855
O 0.815 0.572 0.670
O 0.215 0.377 0.039
O 0.556 0.743 0.252
O 0.565 0.451 0.243
O 0.982 0.131 0.631
O 0.126 0.661 0.056
O 0.426 0.509 0.434
O 0.795 0.588 0.889
O 0.733 0.311 0.734
O 0.310 0.394 0.620
O 0.105 0.577 0.253
O 0.153 0.988 0.238
O 0.269 0.050 0.064
Ti has 6 O at 1.68–2.11 Å; Sn has 3 or 6 O at 2.00–2.31 Å; S has 2 or 4 O at 1.41–1.53 Å.
Volume 13.91 Å³/atom. Energy +1.9 meV/atom.
By those neighbours, no two Ti share an anion; no two Sn share an anion; no two S share an anion. All the bonds between cations and anions together form isolated groups and sheets.

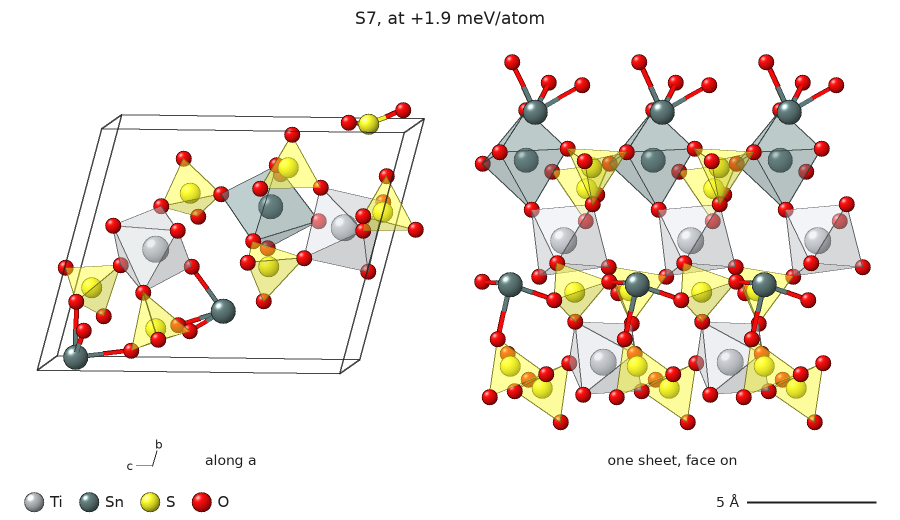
S7, at +1.9 meV/atom, seen along a (left) and as one sheet, face on (right), with its conventional cell outlined. Polyhedra are drawn round Ti, Sn and S where four to nine neighbours enclose it.

S8, with 40 atoms in the cell that was calculated:
P1; a 4.948, b 10.099, c 12.321, α 103.6, β 99.1, γ 100.1
Ti 0.906 0.477 0.736
Ti 0.132 0.610 0.408
Sn 0.326 0.564 0.144
Sn 0.917 0.200 0.476
Sn 0.500 0.044 0.882
S 0.676 0.802 0.378
S 0.136 0.301 0.921
S 0.435 0.671 0.691
S 0.517 0.171 0.654
S 0.809 0.658 0.007
S 0.535 0.400 0.337
S 0.036 0.040 0.151
O 0.403 0.260 0.944
O 0.250 0.657 0.581
O 0.824 0.943 0.400
O 0.420 0.789 0.424
O 0.599 0.810 0.742
O 0.907 0.175 0.880
O 0.626 0.557 0.052
O 0.419 0.256 0.324
O 0.325 0.170 0.549
O 0.378 0.077 0.712
O 0.837 0.438 0.392
O 0.719 0.786 0.019
O 0.618 0.569 0.670
O 0.852 0.720 0.431
O 0.140 0.387 0.841
O 0.247 0.631 0.768
O 0.085 0.385 0.032
O 0.604 0.739 0.252
O 0.510 0.433 0.225
O 0.764 0.126 0.619
O 0.104 0.687 0.077
O 0.402 0.491 0.414
O 0.811 0.584 0.891
O 0.595 0.314 0.732
O 0.978 0.392 0.614
O 0.091 0.575 0.262
O 0.229 0.021 0.077
O 0.828 0.116 0.122
Ti has 6 O at 1.67–2.13 Å; Sn has 3 to 6 O at 1.99–2.47 Å; S has 2 or 4 O at 1.42–1.52 Å.
Volume 14.40 Å³/atom. Energy +2.0 meV/atom.
By those neighbours, no two Ti share an anion; no two Sn share an anion; no two S share an anion. All the bonds between cations and anions together form isolated groups and a three-dimensional network.

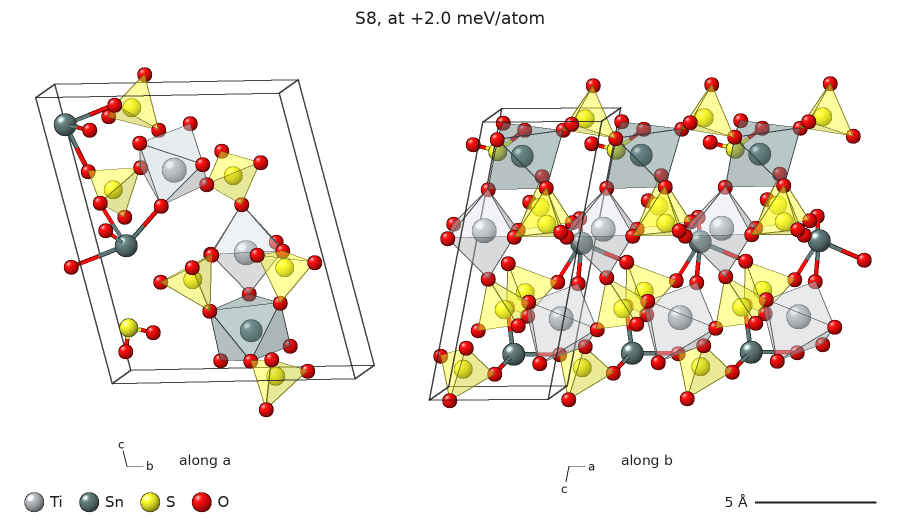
S8, at +2.0 meV/atom, seen along a (left) and along b (right), with its conventional cell outlined. Polyhedra are drawn round Ti, Sn and S where four to nine neighbours enclose it.

S9, with 40 atoms in the cell that was calculated:
P1; a 4.942, b 9.524, c 12.277, α 76.1, β 81.5, γ 84.8
Ti 0.058 0.459 0.269
Ti 0.303 0.647 0.596
Sn 0.538 0.548 0.860
Sn 0.229 0.170 0.515
Sn 0.887 0.002 0.104
S 0.737 0.833 0.652
S 0.322 0.273 0.071
S 0.501 0.672 0.312
S 0.778 0.147 0.334
S 0.965 0.648 0.998
S 0.834 0.427 0.637
S 0.547 0.095 0.840
O 0.052 0.236 0.058
O 0.349 0.687 0.422
O 0.775 0.977 0.658
O 0.974 0.772 0.584
O 0.598 0.808 0.246
O 0.495 0.142 0.108
O 0.273 0.644 0.964
O 0.794 0.288 0.619
O 0.891 0.119 0.443
O 0.922 0.047 0.268
O 0.656 0.542 0.574
O 0.847 0.790 0.962
O 0.312 0.618 0.248
O 0.496 0.825 0.594
O 0.312 0.371 0.148
O 0.730 0.561 0.337
O 0.452 0.349 0.955
O 0.704 0.738 0.767
O 0.781 0.427 0.760
O 0.485 0.121 0.359
O 0.864 0.540 0.943
O 0.119 0.467 0.594
O 0.915 0.590 0.120
O 0.813 0.299 0.272
O 0.175 0.368 0.390
O 0.285 0.589 0.742
O 0.808 0.110 0.873
O 0.367 0.998 0.920
Ti has 6 O at 1.68–2.14 Å; Sn has 3 to 6 O at 2.00–2.58 Å (uncounted ones from 2.63); S has 2 or 4 O at 1.42–1.52 Å.
Volume 13.85 Å³/atom. Energy +2.4 meV/atom.
By those neighbours, no two Ti share an anion; no two Sn share an anion; no two S share an anion. All the bonds between cations and anions together form isolated groups and a three-dimensional network.

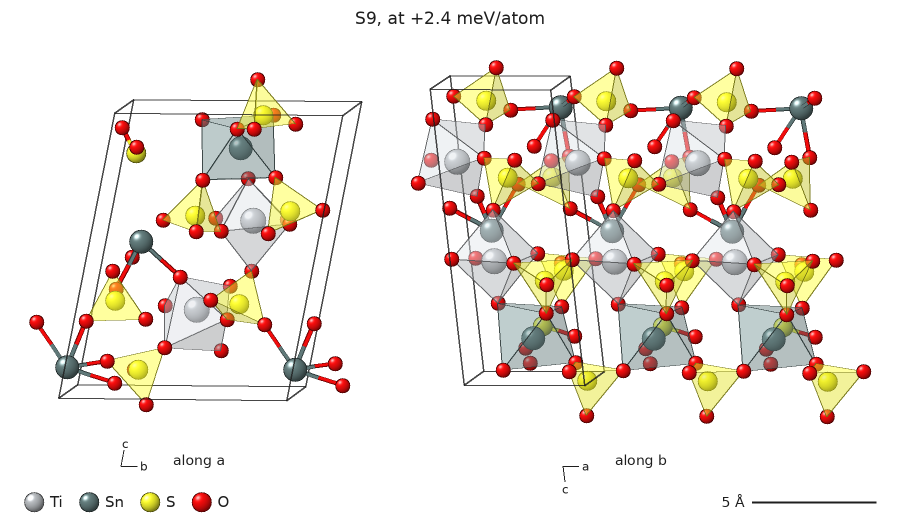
S9, at +2.4 meV/atom, seen along a (left) and along b (right), with its conventional cell outlined. Polyhedra are drawn round Ti, Sn and S where four to nine neighbours enclose it.

S10, with 40 atoms in the cell that was calculated:
P1; a 4.896, b 9.514, c 12.180, α 103.8, β 94.4, γ 97.2
Ti 0.521 0.462 0.743
Ti 0.332 0.552 0.150
Sn 0.167 0.177 0.493
Sn 0.703 0.016 0.906
Sn 0.109 0.647 0.420
S 0.647 0.833 0.358
S 0.298 0.281 0.934
S 0.070 0.677 0.701
S 0.718 0.142 0.669
S 0.846 0.647 0.010
S 0.527 0.416 0.361
S 0.149 0.037 0.169
O 0.570 0.240 0.957
O 0.176 0.694 0.591
O 0.621 0.975 0.344
O 0.464 0.789 0.441
O 0.006 0.813 0.764
O 0.096 0.149 0.886
O 0.675 0.551 0.065
O 0.578 0.278 0.377
O 0.542 0.118 0.561
O 0.600 0.042 0.733
O 0.738 0.539 0.430
O 0.801 0.797 0.043
O 0.302 0.631 0.764
O 0.935 0.830 0.409
O 0.308 0.377 0.855
O 0.829 0.558 0.669
O 0.203 0.360 0.041
O 0.596 0.721 0.250
O 0.514 0.421 0.241
O 0.996 0.113 0.642
O 0.147 0.640 0.046
O 0.263 0.452 0.409
O 0.798 0.584 0.887
O 0.740 0.296 0.736
O 0.323 0.374 0.622
O 0.101 0.582 0.251
O 0.945 0.121 0.138
O 0.349 0.000 0.091
Ti has 6 O at 1.68–2.13 Å; Sn has 3 or 6 O at 2.00–2.27 Å; S has 2 or 4 O at 1.42–1.52 Å.
Volume 13.58 Å³/atom. Energy +2.4 meV/atom.
By those neighbours, no two Ti share an anion; no two Sn share an anion; no two S share an anion. All the bonds between cations and anions together form isolated groups and sheets.

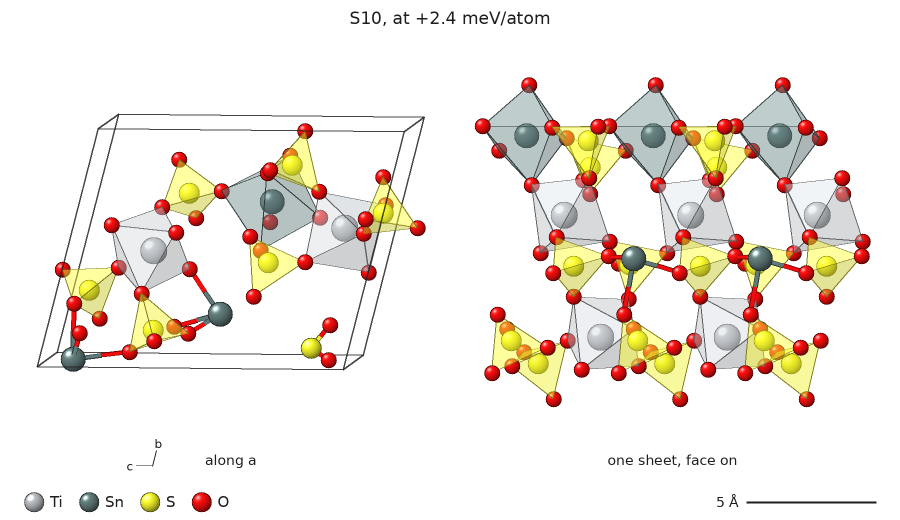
S10, at +2.4 meV/atom, seen along a (left) and as one sheet, face on (right), with its conventional cell outlined. Polyhedra are drawn round Ti, Sn and S where four to nine neighbours enclose it.

S11, with 40 atoms in the cell that was calculated:
P1; a 4.899, b 9.509, c 12.272, α 104.9, β 94.9, γ 95.9
Ti 0.520 0.472 0.747
Ti 0.328 0.553 0.153
Sn 0.162 0.187 0.491
Sn 0.747 0.023 0.899
Sn 0.107 0.648 0.423
S 0.636 0.835 0.364
S 0.309 0.291 0.931
S 0.065 0.685 0.703
S 0.720 0.150 0.669
S 0.836 0.656 0.017
S 0.533 0.416 0.360
S 0.223 0.006 0.154
O 0.580 0.248 0.952
O 0.169 0.695 0.593
O 0.605 0.977 0.354
O 0.459 0.789 0.446
O 0.996 0.824 0.763
O 0.109 0.162 0.874
O 0.668 0.557 0.067
O 0.589 0.278 0.376
O 0.533 0.125 0.564
O 0.614 0.049 0.732
O 0.741 0.539 0.431
O 0.786 0.806 0.055
O 0.298 0.644 0.769
O 0.927 0.831 0.414
O 0.315 0.394 0.859
O 0.826 0.568 0.674
O 0.207 0.363 0.040
O 0.585 0.723 0.255
O 0.517 0.422 0.242
O 0.995 0.121 0.638
O 0.137 0.647 0.053
O 0.270 0.453 0.409
O 0.793 0.598 0.893
O 0.739 0.304 0.738
O 0.321 0.385 0.625
O 0.097 0.582 0.253
O 0.051 0.108 0.211
O 0.280 0.014 0.043
Ti has 6 O at 1.68–2.15 Å; Sn has 3 or 6 O at 2.00–2.33 Å; S has 2 or 4 O at 1.41–1.52 Å.
Volume 13.65 Å³/atom. Energy +3.2 meV/atom.
By those neighbours, no two Ti share an anion; no two Sn share an anion; no two S share an anion. All the bonds between cations and anions together form isolated groups and sheets.

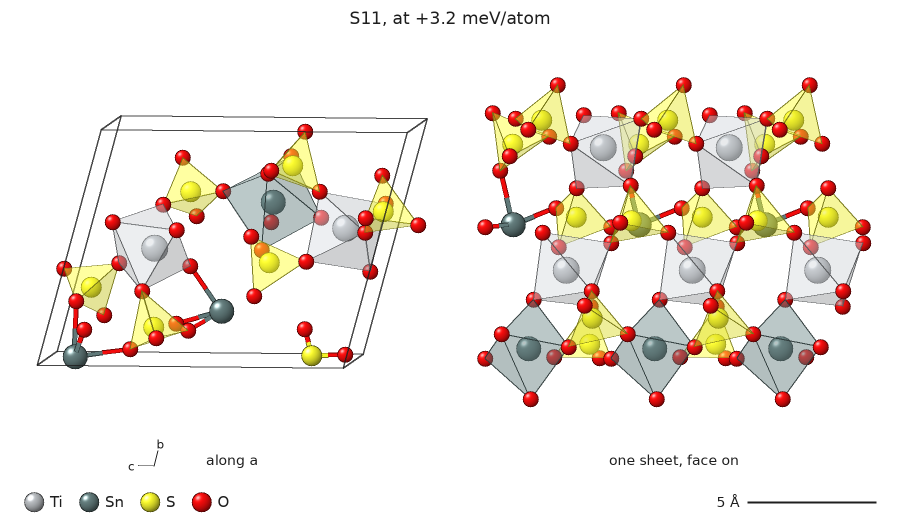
S11, at +3.2 meV/atom, seen along a (left) and as one sheet, face on (right), with its conventional cell outlined. Polyhedra are drawn round Ti, Sn and S where four to nine neighbours enclose it.

S12, with 40 atoms in the cell that was calculated:
P1; a 4.935, b 9.567, c 12.290, α 104.7, β 95.8, γ 95.7
Ti 0.509 0.468 0.739
Ti 0.125 0.623 0.409
Sn 0.358 0.548 0.145
Sn 0.124 0.193 0.484
Sn 0.726 0.005 0.877
S 0.635 0.816 0.367
S 0.293 0.280 0.922
S 0.058 0.674 0.695
S 0.691 0.145 0.655
S 0.840 0.645 0.008
S 0.581 0.402 0.352
S 0.087 0.029 0.169
O 0.558 0.231 0.944
O 0.157 0.671 0.586
O 0.738 0.963 0.379
O 0.382 0.800 0.421
O 0.996 0.816 0.752
O 0.084 0.156 0.867
O 0.693 0.542 0.064
O 0.492 0.253 0.348
O 0.501 0.126 0.552
O 0.589 0.039 0.716
O 0.870 0.443 0.405
O 0.754 0.787 0.037
O 0.285 0.635 0.769
O 0.833 0.741 0.425
O 0.305 0.386 0.854
O 0.812 0.562 0.672
O 0.199 0.355 0.033
O 0.584 0.736 0.245
O 0.559 0.423 0.236
O 0.964 0.117 0.625
O 0.141 0.655 0.051
O 0.422 0.504 0.425
O 0.802 0.576 0.887
O 0.714 0.294 0.730
O 0.304 0.385 0.619
O 0.104 0.571 0.263
O 0.209 0.948 0.239
O 0.206 0.037 0.068
Ti has 6 O at 1.67–2.16 Å; Sn has 3 or 6 O at 1.99–2.38 Å; S has 2 or 4 O at 1.41–1.51 Å.
Volume 13.84 Å³/atom. Energy +3.3 meV/atom.
By those neighbours, no two Ti share an anion; no two Sn share an anion; no two S share an anion. All the bonds between cations and anions together form isolated groups and sheets.

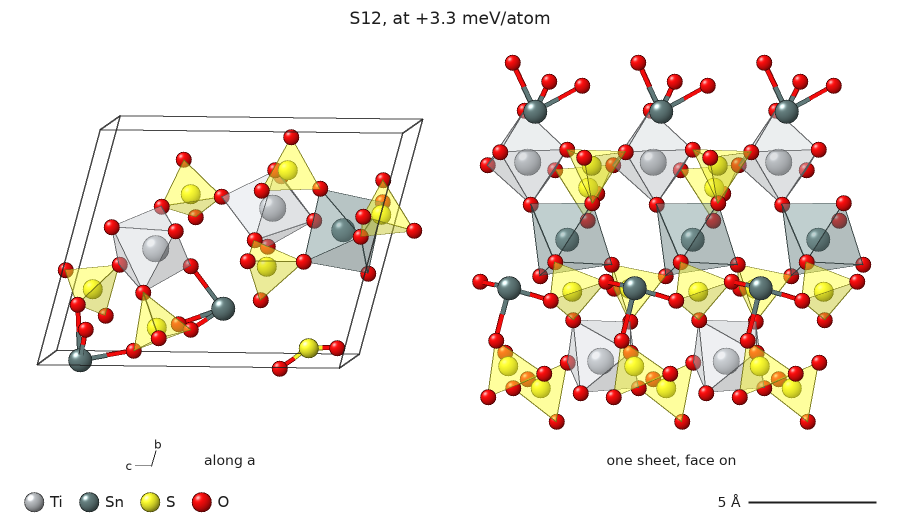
S12, at +3.3 meV/atom, seen along a (left) and as one sheet, face on (right), with its conventional cell outlined. Polyhedra are drawn round Ti, Sn and S where four to nine neighbours enclose it.

S13, with 40 atoms in the cell that was calculated:
P1; a 4.962, b 10.135, c 12.354, α 104.8, β 99.6, γ 96.4
Ti 0.881 0.467 0.730
Ti 0.134 0.614 0.406
Sn 0.333 0.563 0.143
Sn 0.939 0.197 0.470
Sn 0.586 0.049 0.879
S 0.648 0.804 0.377
S 0.177 0.302 0.917
S 0.392 0.660 0.690
S 0.471 0.167 0.649
S 0.798 0.654 0.004
S 0.567 0.406 0.338
S 0.298 0.994 0.159
O 0.456 0.267 0.931
O 0.221 0.656 0.579
O 0.769 0.944 0.401
O 0.400 0.787 0.426
O 0.551 0.794 0.748
O 0.977 0.174 0.878
O 0.643 0.558 0.057
O 0.477 0.263 0.327
O 0.565 0.144 0.540
O 0.167 0.156 0.625
O 0.865 0.445 0.392
O 0.704 0.784 0.020
O 0.574 0.554 0.667
O 0.842 0.723 0.425
O 0.142 0.388 0.838
O 0.197 0.622 0.762
O 0.126 0.382 0.030
O 0.575 0.742 0.250
O 0.532 0.435 0.224
O 0.539 0.059 0.704
O 0.099 0.678 0.066
O 0.421 0.497 0.414
O 0.781 0.577 0.887
O 0.597 0.304 0.726
O 0.947 0.386 0.605
O 0.096 0.576 0.259
O 0.130 0.980 0.240
O 0.185 0.046 0.066
Ti has 6 O at 1.66–2.14 Å; Sn has 3 to 6 O at 1.99–2.48 Å; S has 2 or 4 O at 1.42–1.52 Å.
Volume 14.62 Å³/atom. Energy +4.1 meV/atom.
By those neighbours, no two Ti share an anion; no two Sn share an anion; no two S share an anion. All the bonds between cations and anions together form isolated groups and a three-dimensional network.

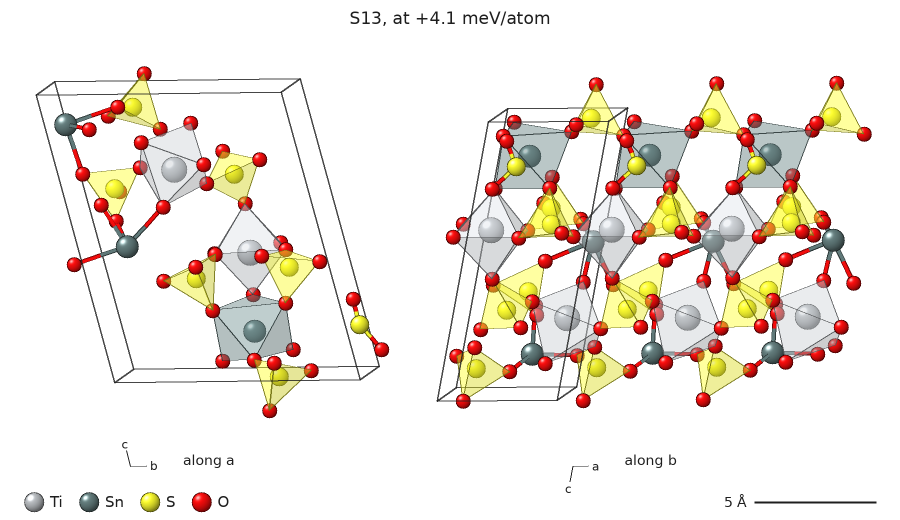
S13, at +4.1 meV/atom, seen along a (left) and along b (right), with its conventional cell outlined. Polyhedra are drawn round Ti, Sn and S where four to nine neighbours enclose it.

S14, with 40 atoms in the cell that was calculated:
P1; a 4.935, b 9.364, c 11.911, α 94.0, β 96.7, γ 91.8
Ti 0.079 0.440 0.726
Ti 0.864 0.574 0.121
Sn 0.802 0.169 0.497
Sn 0.804 0.952 0.851
Sn 0.634 0.632 0.384
S 0.106 0.831 0.318
S 0.925 0.299 0.956
S 0.583 0.649 0.660
S 0.327 0.126 0.705
S 0.351 0.661 0.957
S 0.132 0.414 0.351
S 0.467 0.086 0.148
O 0.205 0.285 0.996
O 0.698 0.672 0.551
O 0.188 0.978 0.317
O 0.846 0.820 0.372
O 0.488 0.781 0.705
O 0.764 0.161 0.944
O 0.195 0.596 0.040
O 0.066 0.268 0.373
O 0.187 0.102 0.588
O 0.193 0.043 0.784
O 0.424 0.444 0.399
O 0.271 0.803 0.934
O 0.820 0.603 0.735
O 0.305 0.752 0.393
O 0.887 0.362 0.844
O 0.364 0.536 0.637
O 0.780 0.393 0.035
O 0.068 0.753 0.206
O 0.101 0.444 0.232
O 0.611 0.083 0.704
O 0.648 0.670 0.007
O 0.971 0.514 0.417
O 0.333 0.562 0.856
O 0.335 0.281 0.742
O 0.898 0.356 0.609
O 0.630 0.584 0.219
O 0.546 0.205 0.229
O 0.655 0.973 0.142
Ti has 6 O at 1.70–2.13 Å; Sn has 3 to 6 O at 1.98–2.62 Å; S has 2 or 4 O at 1.42–1.52 Å.
Volume 13.62 Å³/atom. Energy +5.3 meV/atom.
By those neighbours, no two Ti share an anion; no two Sn share an anion; no two S share an anion. All the bonds between cations and anions together form isolated groups and a three-dimensional network.

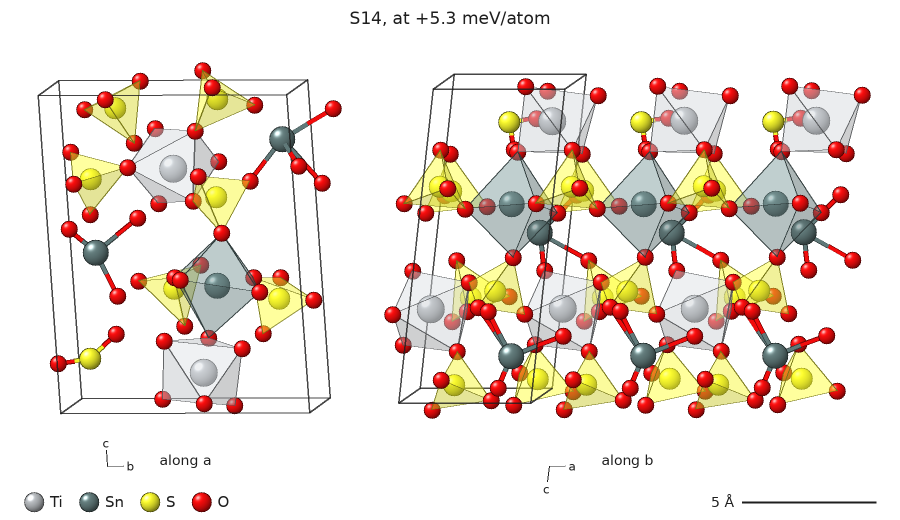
S14, at +5.3 meV/atom, seen along a (left) and along b (right), with its conventional cell outlined. Polyhedra are drawn round Ti, Sn and S where four to nine neighbours enclose it.

S15, with 40 atoms in the cell that was calculated:
P1; a 4.936, b 9.511, c 11.880, α 81.7, β 83.8, γ 85.0
Ti 0.977 0.545 0.727
Ti 0.212 0.427 0.129
Sn 0.224 0.813 0.485
Sn 0.138 0.038 0.820
Sn 0.455 0.357 0.397
S 0.028 0.162 0.332
S 0.088 0.700 0.950
S 0.521 0.336 0.675
S 0.679 0.858 0.690
S 0.745 0.335 0.974
S 0.911 0.574 0.356
S 0.583 0.915 0.141
O 0.807 0.718 0.991
O 0.412 0.308 0.567
O 0.981 0.017 0.332
O 0.283 0.171 0.388
O 0.642 0.205 0.729
O 0.223 0.835 0.925
O 0.880 0.411 0.050
O 0.952 0.718 0.372
O 0.836 0.889 0.577
O 0.791 0.923 0.777
O 0.625 0.545 0.405
O 0.857 0.191 0.971
O 0.274 0.384 0.746
O 0.809 0.235 0.405
O 0.133 0.629 0.845
O 0.716 0.447 0.643
O 0.254 0.609 0.037
O 0.049 0.244 0.217
O 0.945 0.549 0.237
O 0.393 0.912 0.678
O 0.447 0.333 0.021
O 0.090 0.471 0.426
O 0.750 0.422 0.862
O 0.679 0.702 0.726
O 0.146 0.627 0.608
O 0.445 0.412 0.230
O 0.478 0.809 0.230
O 0.387 0.006 0.078
Ti has 6 O at 1.69–2.13 Å; Sn has 3 or 6 O at 1.98–2.39 Å; S has 2 or 4 O at 1.42–1.51 Å.
Volume 13.68 Å³/atom. Energy +5.4 meV/atom.
By those neighbours, no two Ti share an anion; no two Sn share an anion; no two S share an anion. All the bonds between cations and anions together form isolated groups and sheets.

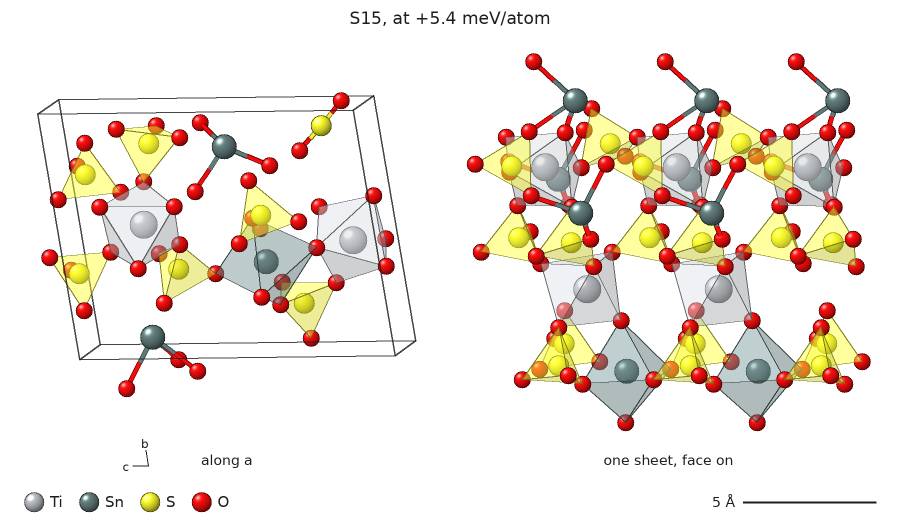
S15, at +5.4 meV/atom, seen along a (left) and as one sheet, face on (right), with its conventional cell outlined. Polyhedra are drawn round Ti, Sn and S where four to nine neighbours enclose it.

S16, with 40 atoms in the cell that was calculated:
P1; a 4.928, b 10.015, c 12.310, α 103.4, β 99.0, γ 96.2
Ti 0.890 0.472 0.737
Ti 0.296 0.567 0.144
Sn 0.956 0.201 0.483
Sn 0.558 0.053 0.897
Sn 0.125 0.616 0.413
S 0.628 0.806 0.369
S 0.161 0.305 0.928
S 0.396 0.663 0.690
S 0.558 0.167 0.660
S 0.785 0.659 0.000
S 0.555 0.402 0.333
S 0.066 0.034 0.157
O 0.440 0.266 0.945
O 0.199 0.659 0.582
O 0.751 0.946 0.384
O 0.372 0.799 0.419
O 0.553 0.798 0.737
O 0.956 0.178 0.890
O 0.609 0.573 0.053
O 0.462 0.258 0.319
O 0.366 0.162 0.553
O 0.437 0.073 0.720
O 0.858 0.435 0.388
O 0.722 0.798 0.014
O 0.576 0.556 0.662
O 0.811 0.728 0.432
O 0.140 0.388 0.845
O 0.209 0.627 0.766
O 0.112 0.388 0.038
O 0.563 0.733 0.248
O 0.525 0.446 0.227
O 0.818 0.125 0.627
O 0.085 0.666 0.057
O 0.417 0.489 0.417
O 0.765 0.584 0.882
O 0.607 0.310 0.733
O 0.980 0.391 0.616
O 0.087 0.578 0.245
O 0.254 0.011 0.079
O 0.856 0.118 0.134
Ti has 6 O at 1.68–2.09 Å; Sn has 3 to 6 O at 1.99–2.58 Å; S has 2 or 4 O at 1.42–1.52 Å.
Volume 14.43 Å³/atom. Energy +5.9 meV/atom.
By those neighbours, no two Ti share an anion; no two Sn share an anion; no two S share an anion. All the bonds between cations and anions together form isolated groups and a three-dimensional network.

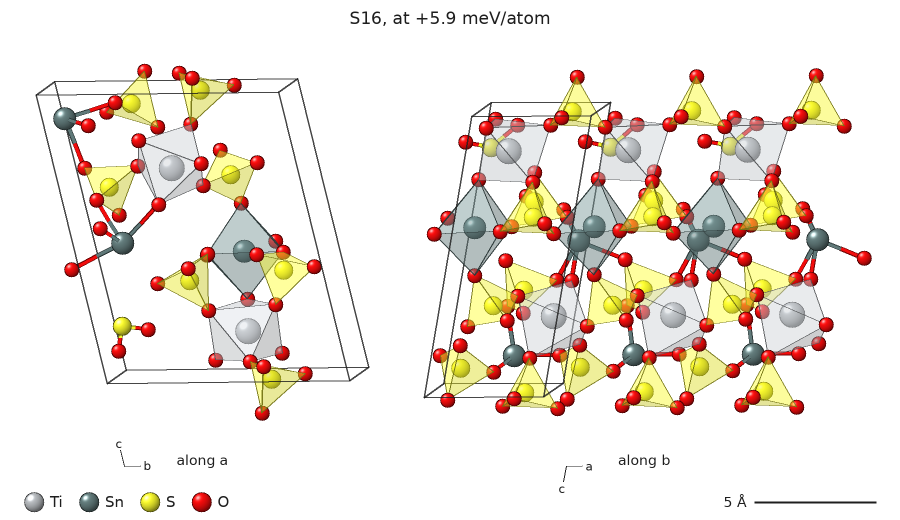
S16, at +5.9 meV/atom, seen along a (left) and along b (right), with its conventional cell outlined. Polyhedra are drawn round Ti, Sn and S where four to nine neighbours enclose it.

S17, with 40 atoms in the cell that was calculated:
P1; a 4.919, b 9.895, c 11.931, α 80.1, β 82.6, γ 81.1
Ti 0.963 0.548 0.734
Ti 0.230 0.432 0.136
Sn 0.211 0.805 0.493
Sn 0.025 0.036 0.824
Sn 0.473 0.369 0.405
S 0.075 0.177 0.343
S 0.058 0.696 0.955
S 0.529 0.343 0.683
S 0.627 0.851 0.681
S 0.780 0.342 0.982
S 0.904 0.579 0.357
S 0.511 0.956 0.080
O 0.776 0.707 0.003
O 0.426 0.322 0.575
O 0.044 0.036 0.346
O 0.326 0.187 0.398
O 0.659 0.213 0.737
O 0.166 0.830 0.928
O 0.906 0.415 0.055
O 0.933 0.719 0.364
O 0.794 0.874 0.568
O 0.716 0.924 0.762
O 0.618 0.552 0.408
O 0.930 0.207 0.974
O 0.276 0.389 0.756
O 0.843 0.250 0.413
O 0.107 0.631 0.849
O 0.719 0.449 0.653
O 0.248 0.606 0.037
O 0.093 0.253 0.226
O 0.941 0.546 0.241
O 0.335 0.898 0.662
O 0.489 0.327 0.036
O 0.092 0.480 0.430
O 0.751 0.430 0.872
O 0.649 0.701 0.727
O 0.135 0.623 0.614
O 0.461 0.422 0.237
O 0.714 0.941 0.159
O 0.587 0.012 0.962
Ti has 6 O at 1.69–2.11 Å; Sn has 4 to 6 O at 1.98–2.61 Å; S has 2 or 4 O at 1.42–1.52 Å.
Volume 14.05 Å³/atom. Energy +6.3 meV/atom.
By those neighbours, no two Ti share an anion; no two Sn share an anion; no two S share an anion. All the bonds between cations and anions together form a three-dimensional network.

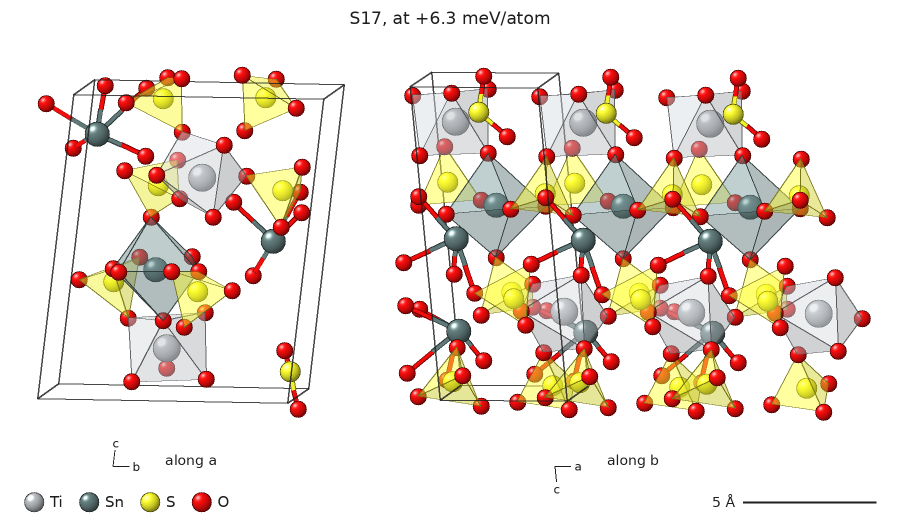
S17, at +6.3 meV/atom, seen along a (left) and along b (right), with its conventional cell outlined. Polyhedra are drawn round Ti, Sn and S where four to nine neighbours enclose it.

S18, with 40 atoms in the cell that was calculated:
P1; a 4.954, b 9.673, c 12.146, α 101.8, β 95.9, γ 98.2
Ti 0.515 0.474 0.741
Ti 0.360 0.558 0.146
Sn 0.113 0.203 0.490
Sn 0.722 0.034 0.903
Sn 0.151 0.626 0.416
S 0.660 0.819 0.356
S 0.319 0.293 0.936
S 0.078 0.676 0.695
S 0.603 0.155 0.663
S 0.868 0.653 0.003
S 0.595 0.408 0.350
S 0.179 0.029 0.163
O 0.592 0.253 0.953
O 0.200 0.682 0.586
O 0.787 0.963 0.366
O 0.405 0.812 0.413
O 0.020 0.813 0.746
O 0.118 0.162 0.891
O 0.697 0.565 0.064
O 0.502 0.258 0.335
O 0.301 0.121 0.632
O 0.691 0.047 0.721
O 0.885 0.442 0.411
O 0.840 0.801 0.028
O 0.301 0.636 0.768
O 0.835 0.738 0.417
O 0.309 0.391 0.859
O 0.830 0.562 0.664
O 0.243 0.365 0.047
O 0.590 0.744 0.236
O 0.596 0.457 0.244
O 0.725 0.154 0.558
O 0.164 0.641 0.040
O 0.437 0.494 0.429
O 0.809 0.587 0.882
O 0.692 0.299 0.739
O 0.299 0.394 0.623
O 0.139 0.570 0.247
O 0.975 0.111 0.132
O 0.383 0.006 0.089
Ti has 6 O at 1.68–2.12 Å; Sn has 3 or 6 O at 2.00–2.28 Å; S has 2 or 4 O at 1.42–1.52 Å.
Volume 13.96 Å³/atom. Energy +9.1 meV/atom.
By those neighbours, no two Ti share an anion; no two Sn share an anion; no two S share an anion. All the bonds between cations and anions together form isolated groups and sheets.

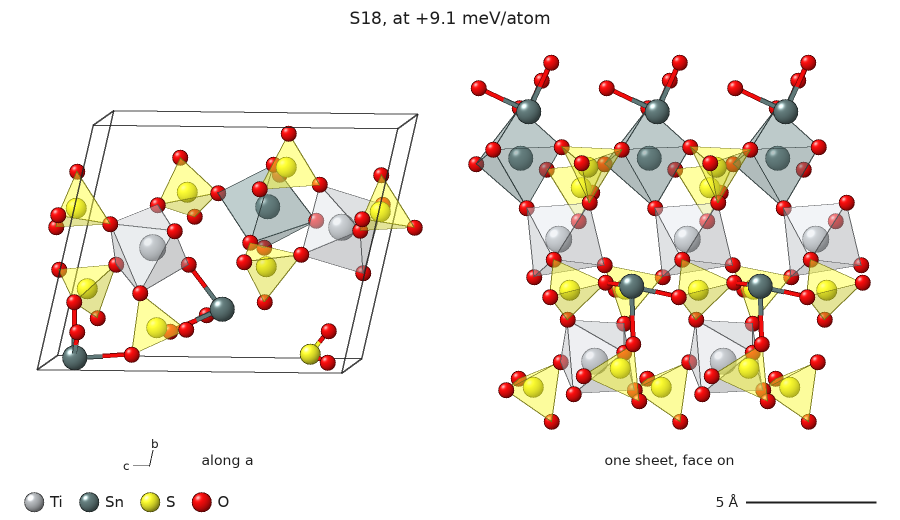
S18, at +9.1 meV/atom, seen along a (left) and as one sheet, face on (right), with its conventional cell outlined. Polyhedra are drawn round Ti, Sn and S where four to nine neighbours enclose it.

S19, with 40 atoms in the cell that was calculated:
P1; a 4.919, b 9.508, c 12.166, α 103.9, β 94.4, γ 97.5
Ti 0.524 0.464 0.737
Ti 0.348 0.556 0.146
Sn 0.153 0.183 0.481
Sn 0.731 0.022 0.902
Sn 0.130 0.656 0.418
S 0.665 0.841 0.354
S 0.318 0.286 0.930
S 0.080 0.677 0.698
S 0.634 0.134 0.658
S 0.861 0.648 0.004
S 0.549 0.427 0.359
S 0.171 0.038 0.164
O 0.594 0.249 0.948
O 0.186 0.700 0.589
O 0.641 0.982 0.338
O 0.481 0.800 0.438
O 0.011 0.811 0.763
O 0.124 0.151 0.882
O 0.689 0.556 0.063
O 0.611 0.292 0.379
O 0.338 0.101 0.616
O 0.693 0.029 0.722
O 0.754 0.554 0.427
O 0.822 0.799 0.034
O 0.315 0.634 0.761
O 0.952 0.839 0.405
O 0.310 0.385 0.853
O 0.843 0.556 0.665
O 0.226 0.361 0.040
O 0.611 0.726 0.246
O 0.531 0.427 0.239
O 0.792 0.122 0.560
O 0.160 0.640 0.041
O 0.285 0.460 0.407
O 0.811 0.580 0.882
O 0.709 0.286 0.732
O 0.319 0.379 0.616
O 0.119 0.588 0.248
O 0.968 0.123 0.137
O 0.368 0.004 0.085
Ti has 6 O at 1.68–2.14 Å; Sn has 3 or 6 O at 2.00–2.30 Å; S has 2 or 4 O at 1.42–1.52 Å.
Volume 13.60 Å³/atom. Energy +9.5 meV/atom.
By those neighbours, no two Ti share an anion; no two Sn share an anion; no two S share an anion. All the bonds between cations and anions together form isolated groups and sheets.

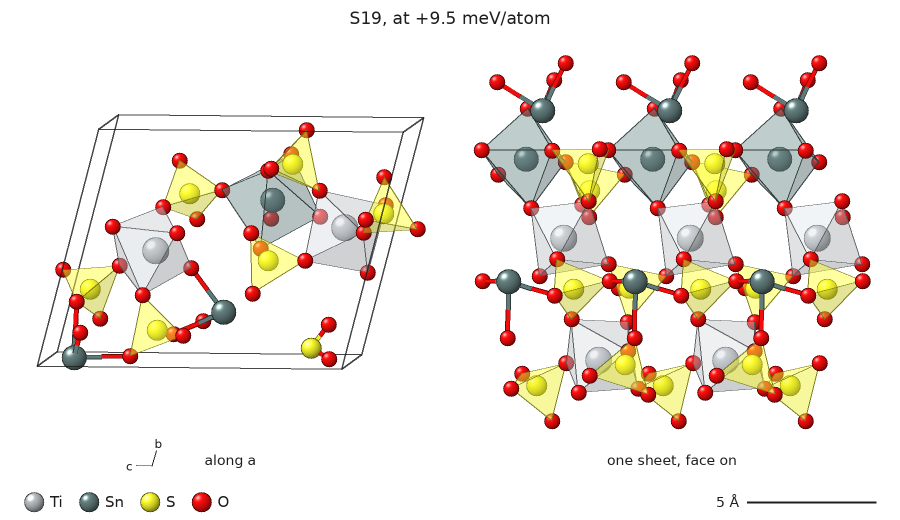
S19, at +9.5 meV/atom, seen along a (left) and as one sheet, face on (right), with its conventional cell outlined. Polyhedra are drawn round Ti, Sn and S where four to nine neighbours enclose it.

S20, with 40 atoms in the cell that was calculated:
P1; a 4.993, b 9.409, c 12.190, α 104.2, β 91.2, γ 94.6
Ti 0.471 0.460 0.734
Ti 0.381 0.547 0.148
Sn 0.200 0.158 0.493
Sn 0.712 0.014 0.903
Sn 0.111 0.641 0.413
S 0.635 0.826 0.361
S 0.286 0.280 0.931
S 0.007 0.670 0.691
S 0.733 0.148 0.671
S 0.667 0.659 0.005
S 0.586 0.407 0.350
S 0.141 0.041 0.170
O 0.556 0.238 0.946
O 0.142 0.672 0.582
O 0.698 0.967 0.341
O 0.371 0.823 0.418
O 0.945 0.815 0.747
O 0.094 0.150 0.898
O 0.741 0.541 0.059
O 0.508 0.263 0.364
O 0.587 0.120 0.560
O 0.606 0.052 0.736
O 0.874 0.448 0.391
O 0.829 0.795 0.042
O 0.206 0.616 0.759
O 0.836 0.792 0.443
O 0.274 0.367 0.846
O 0.764 0.564 0.661
O 0.207 0.374 0.041
O 0.629 0.705 0.260
O 0.556 0.412 0.231
O 0.013 0.119 0.652
O 0.378 0.674 0.046
O 0.435 0.522 0.423
O 0.658 0.606 0.882
O 0.725 0.305 0.732
O 0.310 0.368 0.611
O 0.133 0.591 0.245
O 0.930 0.126 0.147
O 0.344 0.011 0.088
Ti has 6 O at 1.68–2.12 Å; Sn has 3 to 6 O at 2.00–2.54 Å; S has 2 or 4 O at 1.42–1.54 Å.
Volume 13.82 Å³/atom. Energy +10.4 meV/atom.
By those neighbours, no two Ti share an anion; no two Sn share an anion; no two S share an anion. All the bonds between cations and anions together form isolated groups and sheets.

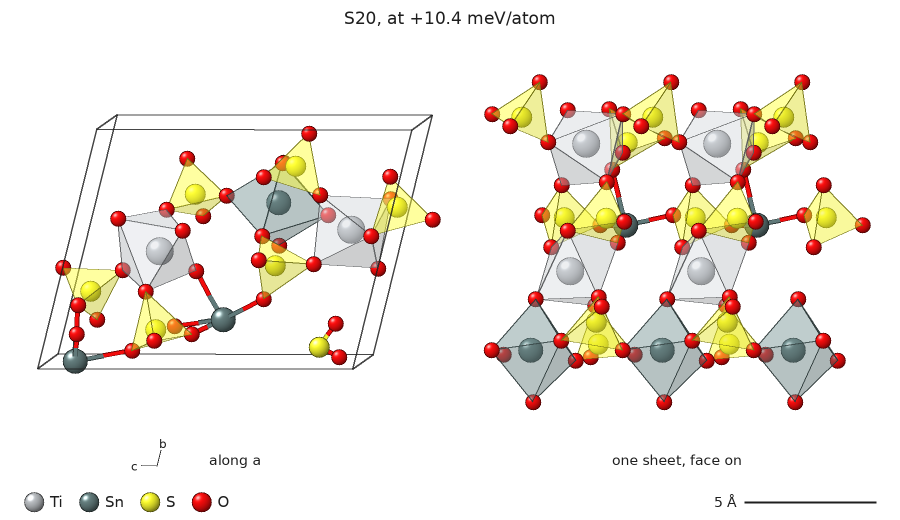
S20, at +10.4 meV/atom, seen along a (left) and as one sheet, face on (right), with its conventional cell outlined. Polyhedra are drawn round Ti, Sn and S where four to nine neighbours enclose it.

S21, with 40 atoms in the cell that was calculated:
P1; a 4.911, b 9.959, c 12.051, α 80.9, β 83.1, γ 80.3
Ti 0.966 0.542 0.740
Ti 0.237 0.428 0.136
Sn 0.208 0.796 0.504
Sn 0.008 0.032 0.831
Sn 0.475 0.374 0.402
S 0.056 0.182 0.343
S 0.062 0.690 0.959
S 0.537 0.342 0.681
S 0.613 0.843 0.684
S 0.785 0.337 0.982
S 0.919 0.587 0.350
S 0.553 0.955 0.083
O 0.780 0.704 0.007
O 0.441 0.326 0.571
O 0.161 0.039 0.356
O 0.169 0.256 0.422
O 0.677 0.211 0.729
O 0.167 0.822 0.931
O 0.914 0.407 0.055
O 0.824 0.730 0.351
O 0.783 0.863 0.574
O 0.683 0.926 0.763
O 0.728 0.502 0.427
O 0.937 0.202 0.971
O 0.281 0.382 0.754
O 0.750 0.202 0.378
O 0.109 0.621 0.855
O 0.720 0.448 0.658
O 0.254 0.600 0.040
O 0.109 0.250 0.227
O 0.947 0.541 0.239
O 0.319 0.884 0.661
O 0.496 0.322 0.036
O 0.189 0.551 0.402
O 0.753 0.425 0.874
O 0.649 0.697 0.734
O 0.138 0.618 0.624
O 0.470 0.421 0.235
O 0.780 0.951 0.147
O 0.589 0.009 0.963
Ti has 6 O at 1.68–2.12 Å; Sn has 3 to 6 O at 1.99–2.53 Å; S has 2 or 4 O at 1.42–1.52 Å.
Volume 14.28 Å³/atom. Energy +10.5 meV/atom.

S22, with 40 atoms in the cell that was calculated:
P1; a 4.966, b 10.188, c 12.180, α 68.2, β 86.1, γ 83.3
Ti 0.208 0.479 0.719
Ti 0.895 0.356 0.391
Sn 0.587 0.462 0.123
Sn 0.012 0.822 0.478
Sn 0.270 0.982 0.833
S 0.460 0.174 0.349
S 0.782 0.776 0.015
S 0.766 0.277 0.689
S 0.446 0.767 0.682
S 0.107 0.423 0.961
S 0.342 0.569 0.338
S 0.840 0.046 0.108
O 0.556 0.890 0.973
O 0.886 0.281 0.575
O 0.426 0.032 0.364
O 0.712 0.184 0.403
O 0.706 0.136 0.764
O 0.015 0.807 0.931
O 0.249 0.493 0.025
O 0.367 0.706 0.340
O 0.621 0.806 0.575
O 0.528 0.823 0.767
O 0.079 0.518 0.392
O 0.288 0.319 0.931
O 0.515 0.378 0.667
O 0.237 0.237 0.407
O 0.685 0.644 0.004
O 0.961 0.327 0.749
O 0.844 0.750 0.134
O 0.463 0.266 0.219
O 0.358 0.568 0.216
O 0.166 0.828 0.645
O 0.868 0.362 0.036
O 0.553 0.460 0.410
O 0.002 0.532 0.849
O 0.462 0.610 0.736
O 0.076 0.595 0.594
O 0.878 0.420 0.240
O 0.960 0.037 0.215
O 0.022 0.054 0.009
Ti has 5 or 6 O at 1.66–2.08 Å, not counting any longer bonds; Sn has 3 or 6 O at 1.98–2.29 Å; S has 2 or 4 O at 1.42–1.52 Å.
Volume 14.20 Å³/atom. Energy +11.0 meV/atom.

S23, with 40 atoms in the cell that was calculated:
P1; a 4.956, b 9.753, c 12.209, α 104.3, β 96.3, γ 93.6
Ti 0.515 0.479 0.747
Ti 0.333 0.569 0.152
Sn 0.163 0.204 0.487
Sn 0.804 0.045 0.892
Sn 0.118 0.627 0.422
S 0.601 0.822 0.374
S 0.340 0.309 0.937
S 0.048 0.676 0.702
S 0.663 0.169 0.663
S 0.826 0.665 0.010
S 0.592 0.413 0.349
S 0.351 0.994 0.157
O 0.616 0.269 0.959
O 0.164 0.680 0.593
O 0.700 0.966 0.391
O 0.346 0.811 0.429
O 0.971 0.813 0.755
O 0.158 0.179 0.882
O 0.664 0.581 0.070
O 0.518 0.264 0.327
O 0.370 0.127 0.626
O 0.775 0.058 0.711
O 0.878 0.445 0.410
O 0.767 0.810 0.030
O 0.277 0.639 0.775
O 0.789 0.740 0.431
O 0.319 0.408 0.864
O 0.816 0.565 0.672
O 0.239 0.378 0.046
O 0.543 0.749 0.252
O 0.586 0.465 0.246
O 0.793 0.188 0.565
O 0.124 0.660 0.055
O 0.423 0.497 0.431
O 0.795 0.590 0.890
O 0.711 0.306 0.751
O 0.321 0.395 0.624
O 0.111 0.575 0.253
O 0.145 0.992 0.231
O 0.274 0.036 0.054
Ti has 6 O at 1.68–2.11 Å; Sn has 3 or 6 O at 2.00–2.42 Å; S has 2 or 4 O at 1.41–1.53 Å.
Volume 14.15 Å³/atom. Energy +11.3 meV/atom.

The lowest state's formation energy from the elements is -1.725 eV per atom. It lies at +34.0 meV/atom against the lowest mixture of the competing phases that were tried. At 0 K in this potential, Ti2Sn3S7O28 is unstable against decomposition into SnS2O8, SnO2, TiSO5 and S. In this potential, at 100 and 200 K Ti2Sn3S7O28 is unstable, and would split into S, SnO2, SnS2O8 and TiSO5; at 300, 450 and 600 K it is unstable, and would split into SnO2, SnS2O8, TiSO5 and SO2 gas; at 750 and 900 K it is unstable, and would split into SnO2, TiSO5, SO2 gas and SO3 gas.
